# The vibrations of Th4Sc2Pd2O13

The nominal charges in Th4Sc2Pd2O13 are Th +4, Sc +3, Pd +2 and O -2. These are the harmonic vibrations of its low states, in the open learned potential PET-OMat (pet-omat-s v1.0.0), an open potential that learned PBE.

## S1, at 0.0 meV/atom

Harmonic phonons, in a supercell of 63 atoms: the mean frequency is 9.19 THz and the highest 18.68 THz.
At Γ, in THz: 0.00 0.00 0.00 2.35 2.36 2.68 2.70 2.92 3.18 3.22 3.24 3.30 3.55 4.18 4.36 4.43 4.78 5.12 5.64 5.66 6.08 6.76 6.96 7.03 7.68 7.96 8.17 8.40 8.54 8.58 8.70 8.95 9.25 9.28 9.47 9.74 10.00 10.34 10.65 10.75 11.35 11.54 11.65 12.04 12.29 12.41 12.70 12.95 13.19 13.48 13.68 13.82 14.23 14.62 15.70 15.99 16.24 16.41 16.92 17.12 17.57 18.14 18.28
At the few wave vectors tested for instability, no mode lies below 0.3i THz.
The zero-point energy is 57.0 meV/atom. The vibrational free energy is 24.7 meV/atom at 300 K and -204.2 at 900 K, with entropies of 2.68 and 5.71 k per atom.

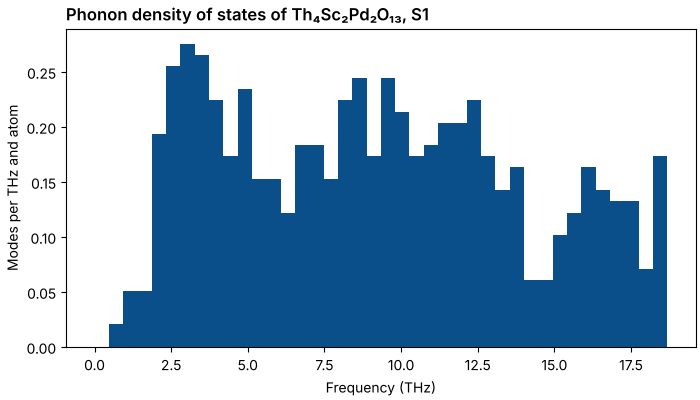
The harmonic phonon density of states of S1, from a supercell of 63 atoms in the learned potential. The mean frequency is 9.19 THz and the highest 18.68 THz.
